# Photoelasticity: Al2ZnW3O13, polymorph F2

The nominal charges in Al2ZnW3O13 are Al +3, Zn +2, W +6 and O -2.

The state of this polymorph that was run is F2-1.

The modes are from r²SCAN+rVV10, and the response to a field from r²SCAN, in our DFT code.

A strain changes the refractive indices. The photoelastic tensor p is the slope of the inverse of ε∞ against the strain.

The relaxed cell was strained in each of the six ways, in both senses, with the atoms held at their fractional places. The stress in GPa, positive in tension, and the forces in eV/Å are from r²SCAN+rVV10 on a mesh of 5×4×3 k-points. ε∞ is from r²SCAN on a mesh of 3×3×2. Shears are engineering strains, and tensors are listed as xx, yy, zz, yz, xz and xy. Our DFT code returned:

```
strain xx +1%
stress 4.0229 1.2995 1.7745 0.1047 -0.4003 0.0660
ε∞ 4.236266 4.107641 4.113954 -0.045756 -0.038373 0.068710
O1 0.11564 -0.02660 0.00236
O2 -0.10034 0.02428 0.00184
O3 0.35369 0.01980 -0.23563
O4 -0.01208 -0.02751 -0.01641
O5 0.04188 0.06526 0.04045
O6 -0.27521 -0.02987 0.20699
O7 -0.01734 0.04645 0.13403
O8 0.19518 -0.00639 -0.05757
O9 -0.07238 -0.01174 -0.01338
O10 0.04492 -0.00070 0.03261
O11 -0.17207 0.01031 0.07841
O12 0.02069 -0.00356 -0.07172
O13 -0.09110 0.07023 0.07027
O14 -0.07281 -0.06068 0.00370
O15 0.06981 0.00630 0.04163
O16 -0.06351 -0.02029 -0.03429
O17 0.06420 0.04944 -0.00746
O18 0.16238 -0.07769 -0.11086
O19 -0.16810 -0.11539 -0.17853
O20 -0.05015 0.04789 -0.05147
O21 0.04308 -0.03971 0.03744
O22 0.07180 0.06138 0.10168
O23 0.16625 -0.00664 -0.12141
O24 -0.21013 0.00117 0.20897
O25 -0.07665 -0.06149 -0.09764
O26 -0.17385 0.05812 0.14015
Al1 -0.00360 -0.00326 0.00526
Al2 0.00243 -0.02572 0.02614
Al3 0.00935 -0.03529 0.01219
Al4 0.00720 0.02366 -0.02300
Zn1 0.00293 0.01892 -0.01974
Zn2 0.01081 -0.01721 -0.00173
W1 0.28388 -0.02705 0.02135
W2 0.02336 -0.03822 -0.26131
W3 0.04235 0.14904 -0.23421
W4 -0.06096 -0.10076 0.10596
W5 0.01788 0.18213 0.00374
W6 -0.12940 -0.09864 0.26119

strain xx -1%
stress -4.2419 -1.3604 -1.8812 -0.1189 0.4540 -0.0750
ε∞ 4.187712 4.100206 4.113084 -0.045260 -0.043467 0.067245
O1 -0.11906 0.03172 -0.00643
O2 0.10347 -0.03054 0.00229
O3 -0.37103 -0.02226 0.25719
O4 0.00905 0.03576 0.02301
O5 -0.03806 -0.07316 -0.04657
O6 0.29045 0.03429 -0.22933
O7 0.02883 -0.05079 -0.14654
O8 -0.21928 0.01105 0.06258
O9 0.07364 0.01178 0.01067
O10 -0.04830 -0.00290 -0.03914
O11 0.19424 -0.01652 -0.08461
O12 -0.03336 0.00744 0.08170
O13 0.10034 -0.07647 -0.08269
O14 0.07685 0.06462 -0.00297
O15 -0.06835 -0.01307 -0.04677
O16 0.06015 0.02712 0.04011
O17 -0.06531 -0.05262 0.00623
O18 -0.17904 0.08544 0.12808
O19 0.17336 0.12263 0.18573
O20 0.05180 -0.05267 0.05372
O21 -0.04906 0.04040 -0.03561
O22 -0.07636 -0.06338 -0.10707
O23 -0.16221 0.01052 0.12419
O24 0.21750 -0.00191 -0.22508
O25 0.06678 0.06769 0.10084
O26 0.20335 -0.06441 -0.15412
Al1 0.00564 0.00309 -0.00205
Al2 0.00053 0.02852 -0.03121
Al3 -0.01718 0.03511 -0.01467
Al4 -0.00674 -0.02363 0.02219
Zn1 -0.00954 -0.02139 0.02930
Zn2 -0.00983 0.01716 0.00407
W1 -0.31881 0.03028 -0.00860
W2 -0.01584 0.03865 0.27537
W3 -0.03044 -0.15856 0.24799
W4 0.07339 0.10137 -0.11208
W5 -0.02112 -0.18611 -0.00303
W6 0.12961 0.10573 -0.27669

strain yy +1%
stress 1.3048 4.0831 1.8208 -0.3780 0.3666 -0.1593
ε∞ 4.217135 4.126862 4.112717 -0.044974 -0.042740 0.070316
O1 0.14312 -0.30509 0.19384
O2 -0.12772 0.37094 -0.20492
O3 0.01312 -0.09432 0.01892
O4 -0.02000 -0.11063 -0.06710
O5 0.06411 0.12843 0.07288
O6 -0.00781 0.09173 -0.01349
O7 0.08043 0.14167 0.05058
O8 -0.00401 0.12271 -0.07143
O9 -0.04260 -0.05239 -0.10088
O10 0.00129 -0.05617 0.04792
O11 0.01867 -0.07088 0.02022
O12 -0.03679 -0.09876 -0.05587
O13 -0.05202 -0.01198 0.01296
O14 0.07138 -0.39331 0.18839
O15 0.07578 -0.00102 0.03771
O16 -0.08186 -0.03395 -0.03531
O17 -0.02108 0.34942 -0.18942
O18 0.06739 0.01614 -0.02683
O19 -0.08784 -0.15660 -0.12320
O20 -0.08187 0.18893 -0.20823
O21 0.03938 -0.21226 0.18167
O22 0.02479 0.09370 0.05078
O23 0.03560 0.02993 0.00489
O24 -0.03399 -0.01174 0.00043
O25 -0.02381 -0.02928 -0.14115
O26 -0.07909 0.06161 0.08940
Al1 0.00079 -0.00787 0.00002
Al2 0.02776 0.03079 -0.01329
Al3 -0.00806 0.03859 0.01561
Al4 -0.00512 -0.02887 0.02383
Zn1 -0.02462 -0.04639 0.00404
Zn2 -0.00529 0.03069 0.13453
W1 -0.06748 0.16000 -0.29282
W2 -0.09771 -0.09018 0.28374
W3 0.09517 -0.01006 0.26067
W4 -0.00672 0.21544 -0.14277
W5 0.07474 -0.18615 0.19988
W6 0.08198 -0.06283 -0.20619

strain yy -1%
stress -1.3548 -4.3246 -1.9315 0.4241 -0.4135 0.1657
ε∞ 4.206500 4.081281 4.114146 -0.046210 -0.038828 0.065606
O1 -0.15374 0.32743 -0.21548
O2 0.13805 -0.40166 0.22963
O3 -0.01007 0.09767 -0.01909
O4 0.02952 0.11611 0.07846
O5 -0.07548 -0.13213 -0.08269
O6 0.00938 -0.09381 0.00843
O7 -0.08670 -0.14980 -0.05321
O8 0.00832 -0.13483 0.07491
O9 0.04889 0.05139 0.11403
O10 -0.00919 0.05792 -0.06430
O11 -0.02461 0.07857 -0.01903
O12 0.03964 0.10636 0.05938
O13 0.05207 0.01871 -0.01090
O14 -0.08467 0.42340 -0.21065
O15 -0.08375 0.00272 -0.04173
O16 0.08944 0.03388 0.04155
O17 0.03054 -0.37434 0.20905
O18 -0.07092 -0.02175 0.02807
O19 0.09149 0.16513 0.12573
O20 0.08510 -0.19584 0.21826
O21 -0.03980 0.21882 -0.19074
O22 -0.02445 -0.09239 -0.04731
O23 -0.03545 -0.02943 -0.00698
O24 0.03946 0.01265 -0.00524
O25 0.03655 0.02445 0.14839
O26 0.07692 -0.05675 -0.09415
Al1 0.00147 0.00758 0.00341
Al2 -0.02624 -0.02534 0.01383
Al3 0.00524 -0.04439 -0.01826
Al4 0.00414 0.03240 -0.02681
Zn1 0.02247 0.04321 -0.00011
Zn2 -0.00007 -0.03761 -0.14269
W1 0.07708 -0.17214 0.31661
W2 0.09431 0.09316 -0.29848
W3 -0.10278 -0.00458 -0.27359
W4 0.01548 -0.22228 0.15428
W5 -0.08489 0.19712 -0.21756
W6 -0.08271 0.08040 0.21499

strain zz +1%
stress 1.7715 1.8210 4.1214 -0.0653 -0.0227 -0.0026
ε∞ 4.220062 4.109782 4.143655 -0.045690 -0.040492 0.067602
O1 0.08716 -0.16604 0.10483
O2 -0.05768 0.18447 -0.09832
O3 0.19262 -0.03652 -0.14598
O4 -0.05106 -0.05732 -0.02241
O5 0.08281 0.06881 -0.00752
O6 -0.16967 0.02681 0.18241
O7 0.02111 0.06657 0.16627
O8 0.00326 0.01143 0.01942
O9 -0.00363 -0.04250 -0.15264
O10 0.03800 0.03677 0.15875
O11 -0.02380 0.00887 0.11674
O12 0.03186 -0.04540 -0.14249
O13 -0.07438 0.01914 0.00592
O14 0.01936 -0.16676 0.09384
O15 0.03757 0.02099 0.00628
O16 -0.05605 -0.03857 -0.02414
O17 -0.00132 0.16356 -0.10361
O18 0.10950 -0.01670 -0.03360
O19 -0.22100 -0.16397 -0.33727
O20 -0.07487 0.17338 -0.20455
O21 0.04046 -0.17187 0.24450
O22 0.12824 0.07346 0.20349
O23 0.14039 -0.02454 -0.19293
O24 -0.19942 -0.00114 0.19795
O25 -0.00572 -0.03110 -0.21246
O26 -0.05287 0.03830 0.20629
Al1 -0.00212 -0.03506 0.01128
Al2 0.00426 -0.05978 -0.00705
Al3 -0.09647 -0.01929 0.00325
Al4 0.02968 0.03105 0.00367
Zn1 -0.02666 0.03148 -0.01537
Zn2 0.02587 0.01032 -0.11484
W1 -0.18769 0.09395 0.13366
W2 0.25610 -0.10298 -0.03434
W3 0.19023 -0.11759 0.00149
W4 0.19883 0.22955 0.13508
W5 -0.18848 -0.17653 -0.08014
W6 -0.14438 0.18473 -0.06544

strain zz -1%
stress -1.8839 -1.9308 -4.2588 0.0631 0.0232 -0.0013
ε∞ 4.203841 4.098300 4.083587 -0.045413 -0.041155 0.068376
O1 -0.09180 0.17707 -0.10784
O2 0.06068 -0.19615 0.10055
O3 -0.19830 0.03797 0.14842
O4 0.05946 0.06829 0.03313
O5 -0.09050 -0.07585 0.00294
O6 0.18273 -0.02623 -0.19518
O7 -0.02522 -0.07025 -0.16621
O8 0.00234 -0.01269 -0.04066
O9 0.00198 0.04153 0.15387
O10 -0.04231 -0.04018 -0.16848
O11 0.02689 -0.01229 -0.11571
O12 -0.02997 0.04948 0.14180
O13 0.08216 -0.01998 -0.00940
O14 -0.02293 0.17616 -0.09584
O15 -0.04518 -0.02834 -0.01426
O16 0.06266 0.04635 0.03307
O17 0.00472 -0.17268 0.10438
O18 -0.11994 0.01735 0.03747
O19 0.23787 0.17811 0.35298
O20 0.07964 -0.18687 0.21222
O21 -0.04408 0.18442 -0.25575
O22 -0.14285 -0.08238 -0.22156
O23 -0.15232 0.03129 0.21190
O24 0.21541 0.00070 -0.20966
O25 0.00753 0.03334 0.21426
O26 0.05609 -0.03845 -0.21063
Al1 0.00489 0.03601 -0.00830
Al2 -0.00880 0.06468 0.00651
Al3 0.09846 0.01870 -0.00243
Al4 -0.03428 -0.03188 -0.00527
Zn1 0.02942 -0.03497 0.01931
Zn2 -0.03530 -0.00866 0.13866
W1 0.20505 -0.09953 -0.14834
W2 -0.27813 0.10327 0.03491
W3 -0.19842 0.12971 0.00697
W4 -0.21630 -0.24875 -0.14487
W5 0.20893 0.19258 0.09668
W6 0.14974 -0.20087 0.07037

strain yz +2%
stress 0.1759 -0.9312 -0.2450 3.9311 0.0323 0.7744
ε∞ 4.209381 4.099430 4.112932 -0.011515 -0.038151 0.064022
O1 -0.21435 0.39144 -0.32915
O2 0.15300 -0.47255 0.32808
O3 0.01456 0.06605 -0.11626
O4 -0.08769 -0.10247 -0.17113
O5 0.13940 0.12765 0.14275
O6 -0.02045 -0.05171 0.10745
O7 0.06088 0.15528 0.18226
O8 0.05418 -0.19250 0.12429
O9 0.00010 -0.31746 -0.02878
O10 -0.02426 0.18766 -0.02668
O11 -0.09046 0.12457 -0.01970
O12 -0.00360 -0.09095 -0.16481
O13 -0.04603 -0.02021 0.02613
O14 -0.09494 0.45254 -0.34398
O15 0.12286 0.01057 0.12763
O16 -0.13608 -0.04718 -0.15103
O17 0.04669 -0.41007 0.37460
O18 0.05392 -0.02438 -0.00782
O19 -0.15563 -0.15514 -0.29482
O20 0.16839 -0.36231 0.30515
O21 -0.09826 0.34355 -0.34472
O22 0.07097 0.00485 0.21437
O23 0.07089 -0.04156 -0.03818
O24 -0.03845 0.02199 0.00770
O25 -0.02043 -0.30272 -0.02687
O26 0.00927 0.20043 0.01585
Al1 0.02607 0.00881 -0.05902
Al2 0.07455 -0.14685 0.02659
Al3 0.25843 0.07902 -0.00465
Al4 -0.21061 0.00224 0.00313
Zn1 -0.10932 0.10931 -0.04156
Zn2 0.11254 0.27944 -0.12156
W1 -0.05052 -0.58944 0.23882
W2 0.02712 0.46955 -0.20761
W3 -0.43216 0.54303 -0.47033
W4 0.35489 -0.46290 0.60988
W5 -0.21882 0.61176 -0.49552
W6 0.23342 -0.39931 0.62949

strain yz -2%
stress -0.2707 0.6736 0.0123 -3.8733 -0.0970 -0.7618
ε∞ 4.215106 4.110233 4.114886 -0.079722 -0.043530 0.072331
O1 0.19044 -0.34801 0.30408
O2 -0.13542 0.42130 -0.30662
O3 -0.00917 -0.05719 0.11124
O4 0.10600 0.12551 0.18917
O5 -0.16112 -0.14820 -0.15128
O6 0.01821 0.04275 -0.10889
O7 -0.07091 -0.16364 -0.18817
O8 -0.05066 0.17679 -0.11066
O9 0.00298 0.32152 0.04702
O10 0.01398 -0.19151 -0.00570
O11 0.08441 -0.12984 0.02502
O12 0.00916 0.10164 0.17630
O13 0.05211 0.02626 -0.01673
O14 0.07916 -0.40472 0.31832
O15 -0.13726 -0.01008 -0.13795
O16 0.15233 0.05239 0.16468
O17 -0.03509 0.36268 -0.34248
O18 -0.06394 0.01904 0.00225
O19 0.17047 0.16403 0.31259
O20 -0.15298 0.33446 -0.27158
O21 0.09261 -0.31248 0.30249
O22 -0.07543 -0.00320 -0.22029
O23 -0.06901 0.03838 0.03489
O24 0.04243 -0.01994 -0.01048
O25 0.02693 0.30408 0.04123
O26 -0.00819 -0.20024 -0.03336
Al1 -0.02375 -0.00525 0.06097
Al2 -0.07533 0.14792 -0.02010
Al3 -0.24919 -0.07322 0.00071
Al4 0.20165 -0.01054 -0.00639
Zn1 0.10898 -0.10796 0.04072
Zn2 -0.11744 -0.26884 0.10530
W1 0.07377 0.57428 -0.21702
W2 -0.03725 -0.46125 0.15869
W3 0.41533 -0.52324 0.44138
W4 -0.35078 0.42397 -0.59657
W5 0.21684 -0.57096 0.49211
W6 -0.23482 0.37331 -0.58488

strain xz +2%
stress -0.9746 0.7299 -0.1745 0.0503 3.8603 0.2250
ε∞ 4.214862 4.100848 4.112704 -0.044178 -0.006602 0.063456
O1 -0.01574 -0.17697 0.19171
O2 0.01061 0.14025 -0.14188
O3 -0.47116 -0.02357 0.41383
O4 0.03820 -0.17524 -0.19718
O5 0.02260 0.19406 0.18388
O6 0.36950 0.03229 -0.41197
O7 0.29887 0.02380 -0.02643
O8 -0.18502 0.09082 -0.06175
O9 -0.07808 -0.02486 -0.06268
O10 0.08042 0.02497 0.08883
O11 0.24922 -0.12335 -0.04750
O12 -0.20047 -0.04568 -0.01085
O13 0.13610 -0.12488 -0.23791
O14 -0.02143 -0.14863 0.02078
O15 0.10257 0.03889 0.07964
O16 -0.11476 -0.03849 -0.10614
O17 0.02343 0.12162 -0.03479
O18 -0.27215 0.12739 0.28430
O19 -0.35402 -0.19667 -0.46533
O20 -0.08598 0.14455 -0.14358
O21 0.03296 -0.03937 0.06017
O22 0.14494 0.09372 0.24953
O23 -0.17851 0.06782 0.35291
O24 0.41448 0.00176 -0.41257
O25 -0.26209 -0.07269 -0.00868
O26 0.36894 0.04062 -0.07801
Al1 0.00585 0.03169 -0.00267
Al2 0.16051 0.07117 0.10967
Al3 0.10300 0.04799 -0.23496
Al4 -0.05967 -0.00522 0.18192
Zn1 -0.15816 -0.08415 -0.13901
Zn2 -0.00157 0.07001 0.13562
W1 -0.18529 -0.07586 -0.60014
W2 -0.44577 0.06789 0.87861
W3 -0.38175 -0.40317 0.56846
W4 0.24945 0.40961 0.61113
W5 0.07404 -0.28203 -0.57226
W6 0.58596 0.19991 -0.41471

strain xz -2%
stress 0.7345 -0.8292 -0.0830 -0.0791 -3.8078 -0.2372
ε∞ 4.210846 4.107238 4.115522 -0.046915 -0.075477 0.072589
O1 0.01186 0.18678 -0.19455
O2 -0.00850 -0.14992 0.14291
O3 0.42411 0.02109 -0.38143
O4 -0.03756 0.18851 0.20461
O5 -0.02902 -0.21050 -0.19094
O6 -0.32583 -0.02691 0.36960
O7 -0.29519 -0.02558 0.00989
O8 0.17374 -0.08791 0.05982
O9 0.07261 0.02275 0.06096
O10 -0.08318 -0.02961 -0.09849
O11 -0.23409 0.12181 0.03397
O12 0.19520 0.04539 0.02095
O13 -0.11165 0.11065 0.21675
O14 0.02566 0.15718 -0.01678
O15 -0.11513 -0.05400 -0.09263
O16 0.12569 0.05471 0.11846
O17 -0.02796 -0.12496 0.02900
O18 0.23784 -0.11337 -0.25894
O19 0.37866 0.22103 0.50532
O20 0.08761 -0.15718 0.15178
O21 -0.03285 0.03642 -0.05650
O22 -0.15888 -0.10561 -0.27724
O23 0.16417 -0.05889 -0.32281
O24 -0.37756 -0.00695 0.36352
O25 0.26133 0.07843 0.01938
O26 -0.35439 -0.04577 0.06244
Al1 -0.00304 -0.03085 0.00542
Al2 -0.16213 -0.06858 -0.11830
Al3 -0.10185 -0.05064 0.23704
Al4 0.05424 0.00900 -0.18332
Zn1 0.16568 0.08733 0.15109
Zn2 0.00017 -0.06890 -0.12586
W1 0.18191 0.07898 0.58198
W2 0.41083 -0.07156 -0.83320
W3 0.36695 0.40000 -0.51048
W4 -0.27041 -0.41757 -0.63798
W5 -0.04632 0.27675 0.59002
W6 -0.56269 -0.19156 0.36454

strain xy +2%
stress 0.0804 -0.3746 -0.0350 0.7630 0.2170 2.6087
ε∞ 4.213808 4.105511 4.112935 -0.050054 -0.045210 0.090238
O1 -0.07846 0.23217 -0.12907
O2 0.06761 -0.23317 0.08021
O3 -0.00127 0.03438 -0.00590
O4 -0.01200 -0.11440 -0.08513
O5 0.09050 0.15074 0.09055
O6 -0.01640 -0.01805 -0.00325
O7 0.19841 0.08532 0.08297
O8 0.05080 -0.01197 0.06555
O9 0.00074 -0.18570 -0.00196
O10 -0.05229 0.09613 -0.01824
O11 -0.02747 -0.00033 -0.07752
O12 -0.16337 -0.06252 -0.05655
O13 0.06772 -0.07442 -0.04319
O14 -0.11957 0.20659 -0.15191
O15 0.01632 0.02121 0.04363
O16 -0.04553 -0.04294 -0.08002
O17 0.07518 -0.11544 0.12427
O18 -0.07150 0.14822 0.05331
O19 -0.19558 -0.10368 -0.20271
O20 0.04196 -0.14068 0.17397
O21 -0.01342 0.07495 -0.11541
O22 0.13149 -0.01748 0.11503
O23 0.04884 0.09327 0.02815
O24 -0.00687 -0.01661 0.01091
O25 -0.00382 -0.04134 -0.02794
O26 0.03938 -0.04293 -0.00062
Al1 -0.02578 0.02681 0.03417
Al2 0.06270 -0.01265 0.06566
Al3 -0.05240 -0.11283 0.17137
Al4 0.02778 0.04170 -0.11748
Zn1 -0.09621 0.01582 -0.09501
Zn2 -0.01988 0.08541 0.06987
W1 -0.00717 -0.25999 0.01974
W2 -0.11492 0.02603 -0.05559
W3 0.18330 0.31786 -0.38207
W4 0.05323 -0.10035 0.42465
W5 0.16545 0.17508 -0.32532
W6 -0.19749 -0.12421 0.32088

strain xy -2%
stress -0.2008 0.2759 -0.0333 -0.7722 -0.2448 -2.5754
ε∞ 4.211518 4.103457 4.114710 -0.041157 -0.036426 0.045663
O1 0.07132 -0.21803 0.12264
O2 -0.06310 0.22036 -0.07583
O3 0.00377 -0.02829 0.00145
O4 0.01815 0.12636 0.10059
O5 -0.10299 -0.16870 -0.10951
O6 0.01927 0.01172 0.00164
O7 -0.21720 -0.09897 -0.09046
O8 -0.05761 0.00200 -0.06152
O9 0.00494 0.19126 0.00645
O10 0.04181 -0.10324 0.00467
O11 0.03009 0.01139 0.07148
O12 0.17572 0.07052 0.06055
O13 -0.06568 0.07258 0.03949
O14 0.12077 -0.19408 0.14302
O15 -0.02640 -0.02647 -0.05289
O16 0.05612 0.04929 0.09252
O17 -0.07771 0.11053 -0.11981
O18 0.06342 -0.14767 -0.04568
O19 0.20218 0.11015 0.21724
O20 -0.04378 0.13611 -0.16601
O21 0.01520 -0.07780 0.11862
O22 -0.13223 0.01500 -0.12214
O23 -0.05422 -0.09082 -0.02873
O24 0.01189 0.01610 -0.01777
O25 0.02334 0.05377 0.03602
O26 -0.04613 0.03712 -0.00491
Al1 0.02842 -0.02610 -0.03164
Al2 -0.06234 0.01588 -0.06539
Al3 0.04905 0.12000 -0.17486
Al4 -0.02845 -0.04548 0.11494
Zn1 0.09434 -0.01413 0.09844
Zn2 0.01890 -0.08803 -0.06768
W1 -0.00552 0.26882 -0.00507
W2 0.14325 -0.03710 0.05903
W3 -0.16297 -0.32558 0.37371
W4 -0.05352 0.09876 -0.42498
W5 -0.16348 -0.18234 0.32099
W6 0.17141 0.13512 -0.31863
```

For the strain xx, ε∞ xx has the slope (4.236266 − 4.187712)/0.02 = 2.4277. The slope of the inverse is −ε∞⁻¹ (slope) ε∞⁻¹. Here and for the indices, ε∞ is the unstrained one of the permittivity's run, from a mesh of 3×3×2, whose xx, yy, zz, yz, xz and xy are 4.2202, 4.1091, 4.1218, -0.0425, -0.0372, 0.0715. With the light's pairs xx, yy, zz, yz, xz and xy as rows and the strains as columns, and averaged over the symmetry, p with the atoms held is:

```
-0.137  -0.029  -0.046   0.008  -0.008  -0.001
-0.022  -0.135  -0.034   0.014   0.009  -0.001
-0.003   0.004  -0.177   0.001   0.002   0.003
 0.001  -0.005  -0.001  -0.100  -0.002   0.012
-0.016   0.011  -0.004  -0.006  -0.099   0.012
-0.002  -0.011   0.004   0.011   0.012  -0.064
```

The strain's forces shift the atoms by the inverse of the force constants times those forces, and the Raman tensors turn the shifts into a further change of ε∞, 4π/V times their product. That adds:

```
 0.131   0.150   0.164   0.007  -0.023   0.004
 0.120   0.206   0.141  -0.025   0.015  -0.024
 0.087   0.109   0.143   0.004  -0.003  -0.008
 0.030  -0.010  -0.011   0.067   0.010   0.020
-0.021   0.010  -0.006  -0.012   0.048  -0.005
-0.007  -0.029  -0.008   0.013   0.001   0.028
```

So the whole tensor is:

```
-0.006   0.121   0.119   0.014  -0.031   0.003
 0.098   0.071   0.107  -0.012   0.024  -0.024
 0.084   0.113  -0.034   0.004   0.000  -0.005
 0.031  -0.016  -0.012  -0.033   0.008   0.033
-0.037   0.021  -0.009  -0.018  -0.051   0.007
-0.009  -0.040  -0.004   0.024   0.013  -0.036
```

The strain zz was repeated from a mesh of 5×4×3, which returned these values of ε∞ for its two senses:

```
4.229440 4.115746 4.152330 -0.043102 -0.036951 0.070603
4.212850 4.103996 4.092351 -0.042809 -0.037606 0.071320
```

Its largest entry is p₁₂ = 0.121. The tests of the frequencies move the ions' part by up to 0.0004, and the Raman tensors' error by up to 0.0018. That repeat moves its column by up to 0.0010. In quadrature, and rounded up, that is ±0.003. The cutoff and the size of the strains weren't tested.

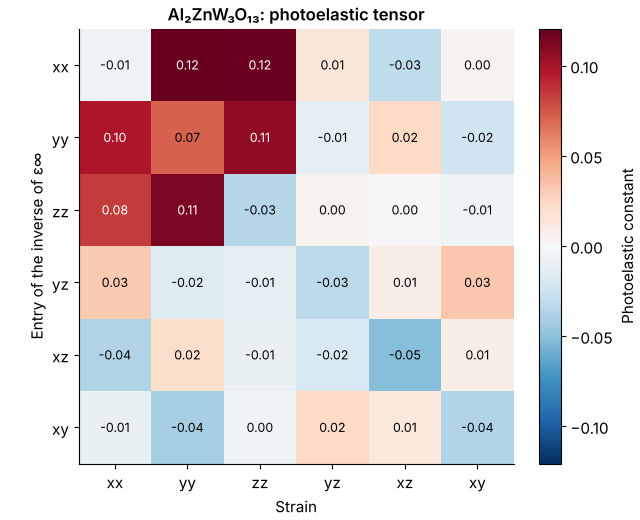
The photoelastic constants of polymorph F2 of Al2ZnW3O13, with the atoms free: the change of each entry of the inverse of ε∞ for each strain.

The same stresses and forces give the elastic constants in GPa, with the atoms free:

```
251.5   78.9  116.5  -11.3   -3.8   -9.4
 78.9  213.7  103.3  -16.2    2.9   -4.1
116.5  103.3  256.2   -8.7    3.3    1.5
-11.3  -16.2   -8.7   71.6    2.3    4.6
 -3.8    2.9    3.3    2.3   65.5    2.8
 -9.4   -4.1    1.5    4.6    2.8   78.9
```

Their inverse gives the strains for a pressure of 1 GPa as -0.2300, -0.3144, -0.1633, -0.1257, 0.0146, -0.0340%. Through p, ε∞ then changes by 0.01033, 0.01000 and 0.00850 along x, y and z, and over 2n that is 0.00251, 0.00247 and 0.00209 in the index for each GPa.

Sound bends light in proportion to n⁶p²/ρv³. The density ρ is 6741 kg/m³, and the speed v of a compression along each axis, taken as √(C/ρ) with that axis's own constant, is 6108, 5631 and 6165 m/s. With the light's polarisation as rows and the sound's direction as columns, the figures in 10⁻¹⁵ s³/kg are:

```
0.00  0.91  0.67
0.43  0.29  0.50
0.33  0.75  0.05
```

That leaves out the coupling to shear waves along an axis of low symmetry.

The error bars are numerical, and rounded up. They leave out the functional's own error, which is usually the larger, and all effects of temperature.

These are this log's own runs. The modes and the unstrained crystal's tensors are from those of the earlier logs, whose wall times name their builds.

```
Our DFT code, r²SCAN+rVV10, the stress and forces of a strained cell: 38 atoms (P1 at rest), 5×4×3 k-points, 500 eV, 15 s (median of 12 runs) on one NVIDIA H100 GPU
Our DFT code, r²SCAN, ε∞ of a strained cell: 38 atoms (P1 at rest), 3×3×2 k-points, 500 eV, 38 s (median of 12 runs) on one NVIDIA H100 GPU; the unmoved cell's ε∞ took 4 s, but in a newer build
Our DFT code, r²SCAN, ε∞ of a strained cell, from a finer mesh: 38 atoms (P1 at rest), 5×4×3 k-points, 500 eV, 148 s (median of 2 runs) on one NVIDIA H100 GPU
```
